# Thermal expansion and heat capacity: Os5Pd3, polymorph S1

Os5Pd3 is treated as an alloy, with no charges.

The phonons here are calculated in the learned interatomic potential that was used for the structure search.

A harmonic crystal doesn't expand. A real one does because its frequencies change with strain, so that straining it can lower the phonons' free energy at the cost of some elastic energy. Two routes are taken. The first expands to first order about the static structure, which gives every direction. The second finds the least of the free energy over several volumes, which also gives the bulk modulus against temperature, but it keeps the static shape of the cell at each volume. Neither includes the change of frequency that the phonons' own amplitudes bring.

## Polymorph S1

The structure (R3m, 16 atoms) was taken from DFT and relaxed again in the learned potential, since phonons need a structure at rest in the forces that are used. Its volume went from 14.237 to 14.230 Å³ per atom, a change of 0.0%, and the furthest that an atom moved within the cell was 0.035 Å. The conventional cell is then a = 2.736, b = 2.736 and c = 105.363 Å, with α = 90.0°, β = 90.0° and γ = 120.0°.

The force constants come from moving each of the 16 atoms of the primitive cell by ±0.02 Å along three axes, in a supercell of 3168 atoms whose shortest repeat is 36.6 Å. On a mesh of 24×24×2 wave vectors, which avoids Γ, the frequencies reach 7.18 THz and average 4.87 THz. The lowest is 0.31 THz, so none is imaginary.

The mesh's modes are spread as follows, per atom of the crystal. Each mode is divided among the elements by their shares of its kinetic energy.

| Frequency (THz) | All | Pd | Os |
| --- | --- | --- | --- |
| 0.24 to 0.48 | 0.0005 | 0.0001 | 0.0004 |
| 0.48 to 0.72 | 0.0012 | 0.0004 | 0.0008 |
| 0.72 to 0.96 | 0.0031 | 0.0016 | 0.0016 |
| 0.96 to 1.20 | 0.0047 | 0.0024 | 0.0023 |
| 1.20 to 1.44 | 0.0081 | 0.0046 | 0.0035 |
| 1.44 to 1.68 | 0.0113 | 0.0069 | 0.0044 |
| 1.68 to 1.92 | 0.0161 | 0.0099 | 0.0062 |
| 1.92 to 2.16 | 0.0200 | 0.0122 | 0.0078 |
| 2.16 to 2.40 | 0.0290 | 0.0180 | 0.0110 |
| 2.40 to 2.63 | 0.0344 | 0.0208 | 0.0136 |
| 2.63 to 2.87 | 0.0464 | 0.0281 | 0.0183 |
| 2.87 to 3.11 | 0.0605 | 0.0372 | 0.0234 |
| 3.11 to 3.35 | 0.0906 | 0.0512 | 0.0394 |
| 3.35 to 3.59 | 0.1303 | 0.0660 | 0.0643 |
| 3.59 to 3.83 | 0.1759 | 0.0733 | 0.1026 |
| 3.83 to 4.07 | 0.1952 | 0.0762 | 0.1190 |
| 4.07 to 4.31 | 0.1882 | 0.0705 | 0.1177 |
| 4.31 to 4.55 | 0.1889 | 0.0711 | 0.1178 |
| 4.55 to 4.79 | 0.1911 | 0.0637 | 0.1274 |
| 4.79 to 5.03 | 0.1810 | 0.0515 | 0.1295 |
| 5.03 to 5.27 | 0.1863 | 0.0488 | 0.1375 |
| 5.27 to 5.51 | 0.1935 | 0.0449 | 0.1485 |
| 5.51 to 5.75 | 0.1892 | 0.0443 | 0.1450 |
| 5.75 to 5.99 | 0.1593 | 0.0416 | 0.1177 |
| 5.99 to 6.23 | 0.1668 | 0.0639 | 0.1029 |
| 6.23 to 6.47 | 0.2359 | 0.0892 | 0.1467 |
| 6.47 to 6.71 | 0.2231 | 0.0735 | 0.1496 |
| 6.71 to 6.95 | 0.0538 | 0.0379 | 0.0159 |
| 6.95 to 7.19 | 0.0156 | 0.0151 | 0.0006 |

### Heat capacity and entropy

With x = hν/kT, a mode adds k·x²eˣ/(eˣ − 1)² to the heat capacity, k[x/(eˣ − 1) − ln(1 − e⁻ˣ)] to the entropy, and hν/2 + kT ln(1 − e⁻ˣ) to the free energy. These are averaged over the mesh, and given per atom. The mean square frequency is 25.24 THz², which corresponds to a Debye temperature of (h/k)·√(5⟨ν²⟩/3) = 311 K.

| T (K) | Free energy (meV) | Energy (meV) | Entropy (k) | Cv (k) | Cv (J/(g K)) |
| --- | --- | --- | --- | --- | --- |
| 0 | 30.21 | 30.21 | 0.0000 | 0.0000 | 0.0000 |
| 30 | 30.18 | 30.32 | 0.0522 | 0.1817 | 0.0095 |
| 40 | 30.11 | 30.58 | 0.1363 | 0.4298 | 0.0225 |
| 50 | 29.94 | 31.08 | 0.2644 | 0.7339 | 0.0384 |
| 75 | 28.91 | 33.46 | 0.7027 | 1.4453 | 0.0757 |
| 100 | 26.87 | 37.14 | 1.1907 | 1.9344 | 0.1013 |
| 125 | 23.80 | 41.66 | 1.6583 | 2.2439 | 0.1175 |
| 150 | 19.76 | 46.73 | 2.0862 | 2.4426 | 0.1279 |
| 200 | 9.13 | 57.79 | 2.8235 | 2.6663 | 0.1396 |
| 250 | −4.39 | 69.55 | 3.4319 | 2.7799 | 0.1456 |
| 300 | −20.31 | 81.68 | 3.9450 | 2.8446 | 0.1489 |
| 350 | −38.28 | 94.03 | 4.3867 | 2.8847 | 0.1510 |
| 400 | −58.03 | 106.52 | 4.7738 | 2.9111 | 0.1524 |
| 450 | −79.36 | 119.10 | 5.1178 | 2.9295 | 0.1534 |
| 500 | −102.08 | 131.75 | 5.4271 | 2.9427 | 0.1541 |
| 600 | −151.24 | 157.19 | 5.9653 | 2.9600 | 0.1550 |
| 700 | −204.66 | 182.75 | 6.4225 | 2.9706 | 0.1555 |
| 800 | −261.76 | 208.38 | 6.8196 | 2.9774 | 0.1559 |
| 900 | −322.06 | 234.06 | 7.1706 | 2.9821 | 0.1561 |
| 1000 | −385.23 | 259.77 | 7.4850 | 2.9855 | 0.1563 |

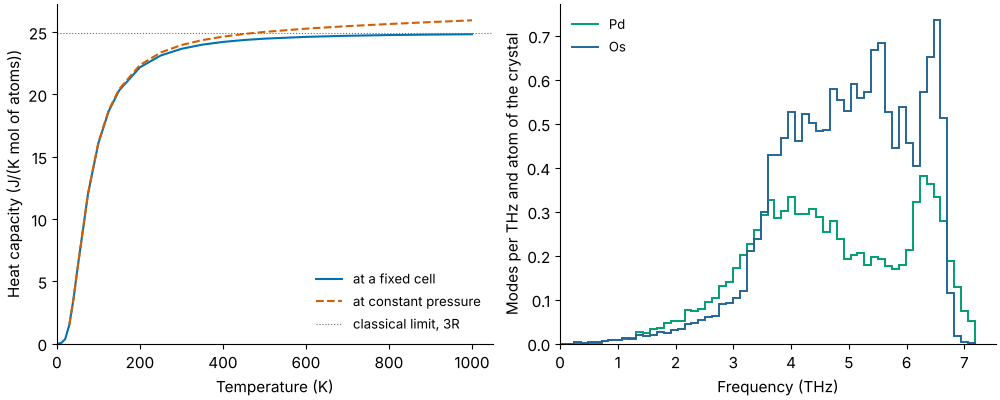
The lattice's heat capacity in S1 (left), and the density of the phonons from which it comes, divided among the elements by their shares of each mode's kinetic energy (right).

### Stiffness

The cell was strained by ±0.6% in each of the six Voigt directions, with shears as engineering strains, and its atoms were relaxed each time. x, y and z are the Cartesian axes in which the conventional cell's unit vectors are a = (−0.500, −0.866, 0.000), b = (−0.500, 0.866, 0.000), c = (0.000, 0.000, −1.000). Stresses are in GPa, and positive in tension.

| Strain | xx | yy | zz | yz | xz | xy | Energy (meV/atom) | Largest shift (Å) |
| --- | --- | --- | --- | --- | --- | --- | --- | --- |
| +xx | 3.323 | 1.181 | 0.959 | −0.061 | 0.000 | 0.000 | 0.895 | 0.015 |
| −xx | −3.541 | −1.220 | −0.984 | 0.064 | 0.000 | 0.000 | 0.933 | 0.015 |
| +yy | 1.165 | 3.340 | 0.959 | 0.062 | 0.000 | 0.000 | 0.898 | 0.014 |
| −yy | −1.237 | −3.523 | −0.984 | −0.063 | 0.000 | 0.000 | 0.930 | 0.015 |
| +zz | 0.940 | 0.940 | 2.987 | 0.000 | 0.000 | 0.000 | 0.805 | 0.024 |
| −zz | −1.004 | −1.004 | −3.186 | 0.000 | 0.000 | 0.000 | 0.840 | 0.023 |
| +yz | −0.068 | 0.061 | −0.026 | 0.563 | 0.000 | 0.000 | 0.151 | 0.039 |
| −yz | 0.057 | −0.064 | −0.026 | −0.582 | 0.000 | 0.000 | 0.154 | 0.038 |
| +xz | −0.002 | −0.006 | −0.026 | 0.010 | 0.573 | −0.062 | 0.153 | 0.038 |
| −xz | −0.002 | −0.006 | −0.026 | 0.009 | −0.573 | 0.062 | 0.153 | 0.038 |
| +xy | −0.008 | −0.025 | 0.002 | 0.000 | −0.063 | 1.115 | 0.297 | 0.014 |
| −xy | −0.008 | −0.025 | 0.002 | 0.000 | 0.062 | −1.115 | 0.297 | 0.014 |

Each column of the stiffness is the difference between two such stresses over 0.012. So C₁₁ = (3.323 − (−3.541))/0.012 = 572.0 GPa. Making the matrix symmetric and giving it the relaxed structure's symmetry changes no entry by more than 0.2 GPa.

| C (GPa) | xx | yy | zz | yz | xz | xy |
| --- | --- | --- | --- | --- | --- | --- |
| xx | 571.9 | 200.2 | 162.0 | −10.4 | 0.0 | 0.0 |
| yy | 200.2 | 571.9 | 162.0 | 10.4 | 0.0 | 0.0 |
| zz | 162.0 | 162.0 | 514.4 | 0.0 | 0.0 | 0.0 |
| yz | −10.4 | 10.4 | 0.0 | 95.4 | 0.0 | 0.0 |
| xz | 0.0 | 0.0 | 0.0 | 0.0 | 95.4 | −10.4 |
| xy | 0.0 | 0.0 | 0.0 | 0.0 | −10.4 | 185.9 |

Its least eigenvalue is 94.3 GPa, so it resists every strain. Its inverse is the compliance S, and one over the sum of S's upper left nine entries is the static bulk modulus under even pressure, 298.9 GPa.

### Grüneisen parameters

The force constants were calculated again in each of the twelve strained cells. A mode with eigenvector e and angular frequency ω then has γᵢ = −⟨e|∂D/∂εᵢ|e⟩/(2ω²) = −∂ln ω/∂εᵢ, where D is the dynamical matrix, and its volume parameter is the mean of γ along x, y and z. The optical modes at Γ are these. Each tensor is given the relaxed structure's symmetry, since a supercell can have less. Modes within 0.005 THz share their mean.

| Mode | THz | Mostly | γ xx | γ yy | γ zz | γ volume |
| --- | --- | --- | --- | --- | --- | --- |
| 4 | 0.75 | Pd 74% | 0.96 | 0.96 | 6.26 | 2.73 |
| 5 | 0.76 | Pd 76% | 0.96 | 0.96 | 6.26 | 2.73 |
| 6 | 0.76 | Os 69% | 0.72 | 0.72 | 3.55 | 1.67 |
| 7 | 0.76 | Os 71% | 0.72 | 0.72 | 3.55 | 1.67 |
| 8 | 1.44 | Pd 71% | 0.91 | 0.91 | 6.21 | 2.68 |
| 9 | 1.44 | Pd 71% | 0.91 | 0.91 | 6.21 | 2.68 |
| 10 | 1.49 | Os 65% | 0.81 | 0.81 | 3.70 | 1.77 |
| 11 | 1.49 | Os 65% | 0.81 | 0.81 | 3.70 | 1.77 |
| 12 | 1.51 | Os 79% | 1.17 | 1.17 | 3.90 | 2.08 |
| 13 | 1.70 | Pd 67% | 1.30 | 1.30 | 4.85 | 2.48 |
| 14 | 2.10 | Pd 71% | 0.90 | 0.90 | 6.16 | 2.65 |
| 15 | 2.10 | Pd 71% | 0.90 | 0.90 | 6.16 | 2.65 |
| 16 | 2.16 | Os 54% | 0.93 | 0.93 | 4.09 | 1.99 |
| 17 | 2.17 | Os 54% | 0.93 | 0.93 | 4.09 | 1.99 |
| 18 | 2.62 | Pd 74% | 0.97 | 0.97 | 6.13 | 2.69 |
| 19 | 2.63 | Pd 74% | 0.97 | 0.97 | 6.13 | 2.69 |
| 20 | 2.74 | Pd 53% | 0.87 | 0.87 | 4.68 | 2.14 |
| 21 | 2.74 | Pd 53% | 0.87 | 0.87 | 4.68 | 2.14 |
| 22 | 2.94 | Os 76% | 1.21 | 1.21 | 4.10 | 2.18 |
| 23 | 3.00 | Pd 91% | 1.06 | 1.06 | 7.56 | 3.23 |
| 24 | 3.01 | Pd 91% | 1.06 | 1.06 | 7.56 | 3.23 |
| 25 | 3.24 | Os 78% | 0.74 | 0.74 | 2.99 | 1.49 |
| 26 | 3.24 | Os 78% | 0.74 | 0.74 | 2.99 | 1.49 |
| 27 | 3.25 | Pd 63% | 1.31 | 1.31 | 4.64 | 2.42 |
| 28 | 3.72 | Os 94% | 0.71 | 0.71 | 2.22 | 1.21 |
| 29 | 3.72 | Os 94% | 0.71 | 0.71 | 2.22 | 1.21 |
| 30 | 4.22 | Os 73% | 1.22 | 1.22 | 4.04 | 2.16 |
| 31 | 4.26 | Os 98% | 0.65 | 0.65 | 1.88 | 1.06 |
| 32 | 4.26 | Os 98% | 0.65 | 0.65 | 1.88 | 1.06 |
| 33 | 4.53 | Pd 53% | 1.24 | 1.24 | 4.40 | 2.29 |
| 34 | 4.66 | Os 99% | 0.70 | 0.70 | 1.73 | 1.04 |
| 35 | 4.66 | Os 99% | 0.70 | 0.70 | 1.73 | 1.04 |
| 36 | 4.82 | Os 99% | 0.69 | 0.69 | 1.81 | 1.06 |
| 37 | 4.83 | Os 99% | 0.69 | 0.69 | 1.81 | 1.06 |
| 38 | 4.96 | Os 100% | 0.67 | 0.67 | 1.85 | 1.07 |
| 39 | 4.96 | Os 100% | 0.67 | 0.67 | 1.85 | 1.07 |
| 40 | 5.17 | Os 67% | 1.20 | 1.20 | 4.27 | 2.22 |
| 41 | 5.32 | Os 87% | 0.86 | 0.86 | 3.66 | 1.79 |
| 42 | 5.74 | Os 92% | 0.76 | 0.76 | 3.87 | 1.80 |
| 43 | 5.77 | Pd 56% | 1.36 | 1.36 | 5.08 | 2.60 |
| 44 | 6.30 | Pd 59% | 1.46 | 1.46 | 5.23 | 2.72 |
| 45 | 6.39 | Os 79% | 0.99 | 0.99 | 4.13 | 2.03 |
| 46 | 6.72 | Os 59% | 1.33 | 1.33 | 4.77 | 2.47 |
| 47 | 6.83 | Os 69% | 1.13 | 1.13 | 4.27 | 2.18 |
| 48 | 6.92 | Pd 59% | 1.51 | 1.51 | 5.20 | 2.74 |

Over the whole mesh, with the branches numbered by frequency at each wave vector:

| Branch | Range (THz) | Mean γ | Its standard deviation | Heat capacity at 300 K (k) | Mostly |
| --- | --- | --- | --- | --- | --- |
| 1 | 0.31 to 3.89 | 2.62 | 0.37 | 0.983 | Pd 88% |
| 2 | 0.33 to 3.99 | 2.39 | 0.33 | 0.980 | Pd 70% |
| 3 | 0.54 to 4.05 | 2.33 | 0.29 | 0.978 | Pd 63% |
| 4 | 0.63 to 4.06 | 2.19 | 0.35 | 0.977 | Pd 51% |
| 5 | 0.73 to 4.17 | 2.16 | 0.23 | 0.975 | Os 57% |
| 6 | 0.93 to 4.27 | 2.11 | 0.33 | 0.974 | Os 66% |
| 7 | 0.98 to 4.39 | 2.09 | 0.20 | 0.973 | Os 65% |
| 8 | 1.25 to 4.41 | 2.08 | 0.22 | 0.972 | Os 64% |
| 9 | 1.33 to 4.59 | 2.03 | 0.17 | 0.971 | Os 68% |
| 10 | 1.38 to 4.63 | 2.07 | 0.22 | 0.970 | Os 63% |
| 11 | 1.62 to 4.77 | 2.10 | 0.24 | 0.969 | Os 62% |
| 12 | 1.66 to 4.79 | 2.10 | 0.24 | 0.968 | Os 62% |
| 13 | 1.99 to 4.81 | 2.12 | 0.22 | 0.967 | Os 59% |
| 14 | 2.02 to 4.87 | 2.19 | 0.22 | 0.966 | Os 55% |
| 15 | 2.02 to 4.91 | 2.17 | 0.20 | 0.965 | Os 58% |
| 16 | 2.27 to 5.00 | 2.17 | 0.22 | 0.963 | Os 59% |
| 17 | 2.30 to 5.10 | 2.16 | 0.20 | 0.962 | Os 60% |
| 18 | 2.56 to 5.14 | 2.17 | 0.20 | 0.961 | Os 62% |
| 19 | 2.58 to 5.23 | 2.19 | 0.21 | 0.959 | Os 58% |
| 20 | 2.75 to 5.28 | 2.16 | 0.23 | 0.958 | Os 63% |
| 21 | 2.80 to 5.34 | 2.15 | 0.28 | 0.956 | Os 63% |
| 22 | 2.82 to 5.37 | 2.22 | 0.24 | 0.955 | Os 60% |
| 23 | 2.99 to 5.47 | 2.17 | 0.30 | 0.953 | Os 65% |
| 24 | 3.01 to 5.53 | 2.19 | 0.32 | 0.951 | Os 65% |
| 25 | 3.26 to 5.57 | 2.20 | 0.34 | 0.950 | Os 64% |
| 26 | 3.27 to 5.58 | 2.19 | 0.32 | 0.948 | Os 66% |
| 27 | 3.46 to 5.64 | 2.08 | 0.27 | 0.947 | Os 72% |
| 28 | 3.73 to 5.74 | 2.00 | 0.35 | 0.945 | Os 75% |
| 29 | 3.74 to 5.81 | 2.02 | 0.33 | 0.943 | Os 76% |
| 30 | 4.06 to 5.84 | 1.98 | 0.33 | 0.941 | Os 76% |
| 31 | 4.27 to 5.87 | 1.91 | 0.41 | 0.940 | Os 77% |
| 32 | 4.27 to 5.92 | 1.89 | 0.25 | 0.938 | Os 81% |
| 33 | 4.66 to 5.97 | 1.85 | 0.29 | 0.936 | Os 81% |
| 34 | 4.67 to 6.00 | 1.90 | 0.36 | 0.935 | Os 79% |
| 35 | 4.68 to 6.06 | 1.96 | 0.33 | 0.933 | Os 78% |
| 36 | 4.83 to 6.17 | 1.98 | 0.37 | 0.931 | Os 77% |
| 37 | 4.84 to 6.24 | 2.01 | 0.42 | 0.929 | Os 73% |
| 38 | 4.97 to 6.33 | 2.06 | 0.39 | 0.927 | Os 70% |
| 39 | 4.98 to 6.39 | 2.11 | 0.39 | 0.925 | Os 68% |
| 40 | 5.07 to 6.48 | 2.28 | 0.34 | 0.923 | Os 58% |
| 41 | 5.39 to 6.54 | 2.35 | 0.34 | 0.921 | Os 54% |
| 42 | 5.67 to 6.58 | 2.37 | 0.36 | 0.919 | Os 55% |
| 43 | 5.87 to 6.63 | 2.25 | 0.28 | 0.918 | Os 61% |
| 44 | 6.20 to 6.68 | 2.21 | 0.30 | 0.916 | Os 63% |
| 45 | 6.37 to 6.77 | 2.08 | 0.34 | 0.914 | Os 71% |
| 46 | 6.40 to 6.94 | 2.23 | 0.42 | 0.912 | Os 58% |
| 47 | 6.53 to 7.11 | 2.16 | 0.35 | 0.909 | Os 55% |
| 48 | 6.56 to 7.18 | 2.20 | 0.35 | 0.908 | Os 50% |

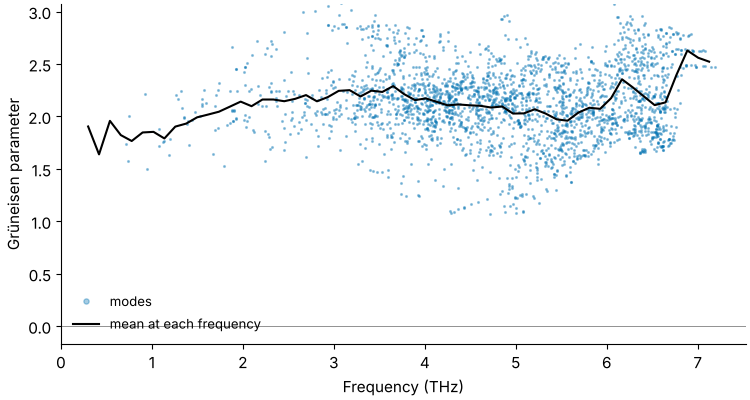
The volume Grüneisen parameters of 2,500 modes of S1 picked at random from the mesh, of which 8 lie outside the plot. A positive one softens as the crystal swells. Modes with a negative one hold 0.0% of the heat capacity at 300 K.

### Expansion to first order

Warming at a fixed cell builds up a thermal pressure, positive in compression, whose slope with temperature is Σ c·γᵢ/V over the modes, where c is a mode's heat capacity. Letting the cell yield turns that into α = S·Σ c·γ/V. At 300 K, Cv = 2.8446 k per atom and V = 14.230 Å³ per atom, so Cv/V = 2.7599 MPa/K.

| Direction | γ, weighted by heat capacity | Thermal pressure's slope (MPa/K) | α (10⁻⁶/K) |
| --- | --- | --- | --- |
| xx | 2.073 | 5.721 | 5.60 |
| yy | 2.073 | 5.721 | 5.60 |
| zz | 2.266 | 6.255 | 8.63 |
| yz | 0.000 | 0.000 | 0.00 |
| xz | 0.000 | 0.000 | 0.00 |
| xy | 0.000 | 0.000 | 0.00 |

The first three add up to a volume coefficient of 19.8×10⁻⁶/K, and the shears are engineering strains. The tensor's principal values are 5.6, 5.6, 8.6×10⁻⁶/K. Zero-point motion alone swells the static cell by 0.24% in volume. The heat capacity at constant pressure adds T·V·α·C·α, which is 0.0365 k per atom at 300 K.

| T (K) | γ = αBV/Cv | α along a (10⁻⁶/K) | along b | along c | α volume | Volume over the static one (%) | Cp (J/(K mol of atoms)) |
| --- | --- | --- | --- | --- | --- | --- | --- |
| 30 | 2.144 | 0.36 | 0.36 | 0.54 | 1.26 | 0.246 | 1.511 |
| 40 | 2.149 | 0.88 | 0.88 | 1.24 | 3.00 | 0.248 | 3.574 |
| 50 | 2.147 | 1.50 | 1.50 | 2.12 | 5.11 | 0.252 | 6.105 |
| 75 | 2.146 | 2.91 | 2.91 | 4.25 | 10.06 | 0.271 | 12.036 |
| 100 | 2.146 | 3.86 | 3.86 | 5.76 | 13.47 | 0.301 | 16.130 |
| 125 | 2.147 | 4.45 | 4.45 | 6.73 | 15.63 | 0.337 | 18.735 |
| 150 | 2.147 | 4.83 | 4.83 | 7.35 | 17.02 | 0.378 | 20.421 |
| 200 | 2.148 | 5.26 | 5.26 | 8.06 | 18.58 | 0.468 | 22.346 |
| 250 | 2.148 | 5.48 | 5.48 | 8.43 | 19.38 | 0.563 | 23.355 |
| 300 | 2.148 | 5.60 | 5.60 | 8.63 | 19.83 | 0.661 | 23.955 |
| 350 | 2.148 | 5.67 | 5.67 | 8.76 | 20.11 | 0.761 | 24.349 |
| 400 | 2.148 | 5.72 | 5.72 | 8.85 | 20.30 | 0.862 | 24.628 |
| 450 | 2.148 | 5.76 | 5.76 | 8.91 | 20.42 | 0.964 | 24.840 |
| 500 | 2.148 | 5.78 | 5.78 | 8.95 | 20.52 | 1.066 | 25.008 |
| 600 | 2.148 | 5.82 | 5.82 | 9.00 | 20.64 | 1.272 | 25.269 |
| 700 | 2.148 | 5.84 | 5.84 | 9.04 | 20.71 | 1.479 | 25.471 |
| 800 | 2.148 | 5.85 | 5.85 | 9.06 | 20.76 | 1.686 | 25.643 |
| 900 | 2.148 | 5.86 | 5.86 | 9.07 | 20.79 | 1.894 | 25.796 |
| 1000 | 2.148 | 5.87 | 5.87 | 9.09 | 20.82 | 2.102 | 25.938 |

Under 30 K the mesh is too coarse for the few modes that count.

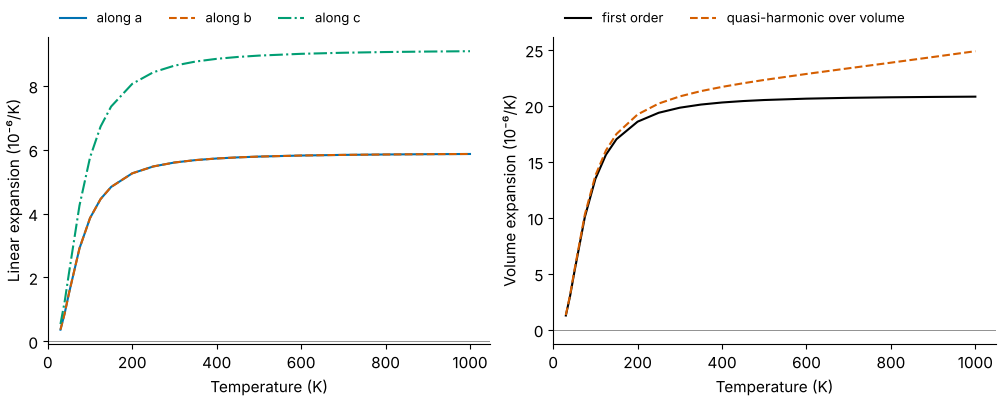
The coefficients of thermal expansion of S1, along the conventional cell's axes to first order (left) and of its volume (right). The quasi-harmonic curve ends where its least free energy leaves the volumes in the fit, or at 1,000 K.

### The quasi-harmonic approximation over volume

At each of these volumes the cell's shape and the atoms were relaxed in the static potential, and the phonons were calculated again. Energies are in meV per atom, the static one being measured from the static minimum.

| Change (%) | Volume (Å³/atom) | Static energy | Static pressure (GPa) | Lowest mode (THz) | Mean (THz) | Phonons' free energy at 0 K | 300 K | 600 K | 900 K | In the fit |
| --- | --- | --- | --- | --- | --- | --- | --- | --- | --- | --- |
| −3.5 | 13.732 | 17.61 | 11.786 | 0.33 | 5.250 | 32.57 | −14.20 | −139.52 | −304.63 | yes |
| −2.0 | 13.946 | 5.56 | 6.399 | 0.32 | 5.084 | 31.54 | −16.81 | −144.51 | −312.06 | yes |
| −1.0 | 14.088 | 1.36 | 3.092 | 0.31 | 4.976 | 30.87 | −18.55 | −147.87 | −317.04 | yes |
| 0.0 | 14.230 | 0.00 | 0.000 | 0.31 | 4.870 | 30.21 | −20.31 | −151.24 | −322.06 | yes |
| 1.0 | 14.372 | 1.30 | −2.889 | 0.30 | 4.767 | 29.57 | −22.07 | −154.62 | −327.11 | yes |
| 2.0 | 14.515 | 5.07 | −5.583 | 0.30 | 4.665 | 28.94 | −23.83 | −158.02 | −332.17 | yes |
| 3.5 | 14.728 | 15.02 | −9.282 | 0.29 | 4.517 | 28.02 | −26.48 | −163.15 | −339.81 | yes |
| 5.0 | 14.942 | 29.64 | −12.595 | 0.28 | 4.373 | 27.13 | −29.15 | −168.33 | −347.54 | yes |
| 7.0 | 15.226 | 55.52 | −16.445 | 0.27 | 4.188 | 25.98 | −32.75 | −175.33 | −357.98 | yes |
| 9.5 | 15.582 | 96.60 | −20.392 | 0.25 | 3.970 | 24.63 | −37.37 | −184.35 | −371.45 | yes |

The static energy is fitted by a third-order Birch–Murnaghan curve, which gives the calculated pressures within 0.11 GPa, and the phonons' free energy by a parabola, which misses it at 300 K by at most 0.030 meV per atom. Their sum F is least at the equilibrium volume. There B = V·∂²F/∂V², α = (∂s/∂V)/B with s the entropy, and Cp = Cv + T·V·B·α².

| T (K) | Volume (Å³/atom) | B (GPa) | α volume (10⁻⁶/K) | The same to first order | Cp (J/(K mol of atoms)) |
| --- | --- | --- | --- | --- | --- |
| 0 | 14.2639 | 296.1 | 0.0 | 0.0 | 0.000 |
| 50 | 14.2649 | 295.8 | 5.2 | 5.1 | 6.176 |
| 75 | 14.2676 | 295.1 | 10.3 | 10.1 | 12.127 |
| 100 | 14.2723 | 294.2 | 13.8 | 13.5 | 16.217 |
| 125 | 14.2774 | 293.3 | 16.0 | 15.6 | 18.812 |
| 150 | 14.2834 | 292.3 | 17.5 | 17.0 | 20.489 |
| 200 | 14.2968 | 290.1 | 19.2 | 18.6 | 22.404 |
| 250 | 14.3107 | 288.0 | 20.2 | 19.4 | 23.408 |
| 300 | 14.3255 | 285.9 | 20.8 | 19.8 | 24.008 |
| 350 | 14.3407 | 283.7 | 21.3 | 20.1 | 24.405 |
| 400 | 14.3560 | 281.5 | 21.7 | 20.3 | 24.689 |
| 450 | 14.3717 | 279.3 | 22.0 | 20.4 | 24.908 |
| 500 | 14.3879 | 277.0 | 22.3 | 20.5 | 25.086 |
| 600 | 14.4203 | 272.6 | 22.8 | 20.6 | 25.371 |
| 700 | 14.4536 | 268.1 | 23.4 | 20.7 | 25.605 |
| 800 | 14.4878 | 263.5 | 23.9 | 20.8 | 25.816 |
| 900 | 14.5229 | 258.9 | 24.4 | 20.8 | 26.017 |
| 1000 | 14.5585 | 254.3 | 24.9 | 20.8 | 26.214 |

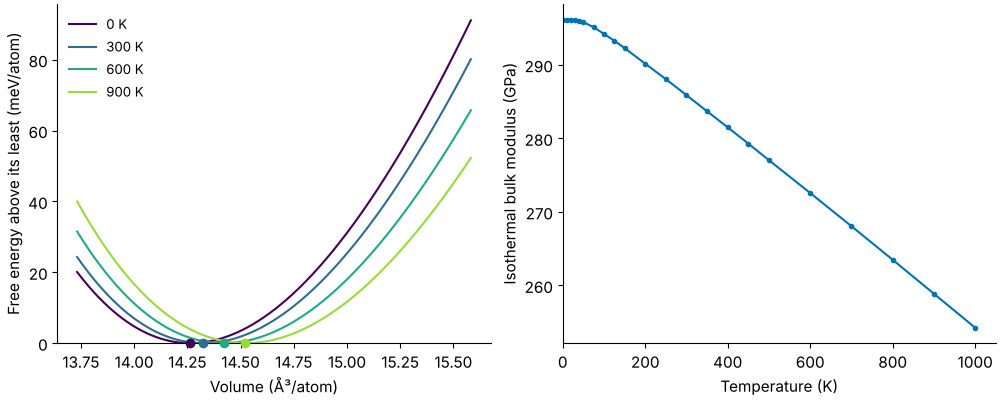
The fitted quasi-harmonic free energy of S1 against volume, each curve measured from its own lowest value, with a dot on each minimum that lies inside the range (left). The bulk modulus is the curvature at the minimum (right).

### Error bars

The first-order calculation was repeated with a supercell of 1760 atoms, a mesh of 18×18×2 and strains of ±1.0%. Its lowest mode is 0.38 THz. At 300 K the two runs give the following.

| Run | α along a (10⁻⁶/K) | along b | along c | α volume | γ = αBV/Cv | Static B (GPa) | Cp (J/(K mol of atoms)) | Entropy (J/(K mol of atoms)) |
| --- | --- | --- | --- | --- | --- | --- | --- | --- |
| Main | 5.60 | 5.60 | 8.63 | 19.83 | 2.15 | 298.94 | 23.96 | 32.80 |
| Repeated | 5.60 | 5.60 | 8.62 | 19.81 | 2.15 | 299.11 | 23.95 | 32.80 |

The fit over volume was repeated without an outer volume.

| Fit | B (GPa) | α volume (10⁻⁶/K) |
| --- | --- | --- |
| All volumes | 285.87 | 20.84 |
| Without the smallest | 286.84 | 20.73 |
| Without the largest | 285.88 | 20.85 |

The potential was tested against r²SCAN+rVV10 in a cell of 16 atoms of S1, at rest and with every atom moved at random by about 0.06 Å along each axis, one way and then the opposite way. The part of the forces that changes sign is harmonic, and the part that keeps its sign is anharmonic.

| Part | DFT's rms force (eV/Å) | The potential's over DFT's, by least squares | Rms miss |
| --- | --- | --- | --- |
| Harmonic | 0.7483 | 0.98 | 3% |
| Anharmonic | 0.1248 | 0.92 | 14% |

Scaling each set of constants to match DFT gives a further row. The expansion goes as the cubic constants over the square of the harmonic ones, γ as their plain ratio, B as the harmonic ones, and the entropy as −1.5R times their logarithm.

| Value | Source | Arithmetic | Change |
| --- | --- | --- | --- |
| Volume expansion, first order (10⁻⁶/K) | supercell, mesh and strain | 19.81 − 19.83 | −0.02 |
| Volume expansion, first order (10⁻⁶/K) | the two theories | 20.84 − 19.83 | 1.01 |
| Volume expansion, first order (10⁻⁶/K) | the overall force ratio to DFT | 19.83 × (0.98²/0.92 − 1) | 0.87 |
| Volume expansion, quasi-harmonic over volume (10⁻⁶/K) | the two theories | 19.83 − 20.84 | −1.01 |
| Volume expansion, quasi-harmonic over volume (10⁻⁶/K) | the fit's range | 20.73 − 20.84 | −0.11 |
| Volume expansion, quasi-harmonic over volume (10⁻⁶/K) | the overall force ratio to DFT | 20.84 × (0.98²/0.92 − 1) | 0.92 |
| Grüneisen parameter, αBV/Cv | supercell, mesh and strain | 2.15 − 2.15 | 0.00 |
| Grüneisen parameter, αBV/Cv | the two theories | 1.01 × 0.1083, which is BV/Cv in 10⁶ K | 0.11 |
| Grüneisen parameter, αBV/Cv | the overall force ratio to DFT | 2.15 × (0.98/0.92 − 1) | 0.14 |
| Cp (J/(K mol of atoms)) | supercell, mesh and strain | 23.95 − 23.96 | −0.01 |
| Cp (J/(K mol of atoms)) | the expansion's bar | 2 × 1.33/19.83 × 0.30, which is Cp − Cv | 0.04 |
| Vibrational entropy (J/(K mol of atoms)) | supercell, mesh and strain | 32.80 − 32.80 | 0.00 |
| Vibrational entropy (J/(K mol of atoms)) | the overall force ratio to DFT | 1.5R × ln 0.98 | −0.25 |
| Static bulk modulus (GPa) | supercell, mesh and strain | 299.11 − 298.94 | 0.17 |
| Static bulk modulus (GPa) | the overall force ratio to DFT | 298.94 × (1/0.98 − 1) | 6.10 |
| Bulk modulus, quasi-harmonic over volume (GPa) | the fit's range | 286.84 − 285.87 | 0.97 |
| Bulk modulus, quasi-harmonic over volume (GPa) | the overall force ratio to DFT | 285.87 × (1/0.98 − 1) | 5.83 |

A value's bar is the root of the sum of the squares of its changes, and at least one in the last place that is printed.

## The polymorph's values

| At 300 K | Value | Error bar | The bar covers |
| --- | --- | --- | --- |
| Volume expansion, first order (10⁻⁶/K) | 19.8 | ±1.3 | supercell, mesh and strain; the two theories; the overall force ratio to DFT |
| Volume expansion, quasi-harmonic over volume (10⁻⁶/K) | 20.8 | ±1.4 | the two theories; the fit's range; the overall force ratio to DFT |
| Grüneisen parameter, αBV/Cv | 2.15 | ±0.18 | supercell, mesh and strain; the two theories; the overall force ratio to DFT |
| Cp (J/(K mol of atoms)) | 23.96 | ±0.04 | supercell, mesh and strain; the expansion's bar |
| Vibrational entropy (J/(K mol of atoms)) | 32.80 | ±0.25 | supercell, mesh and strain; the overall force ratio to DFT |
| Static bulk modulus (GPa) | 298.9 | ±6.1 | supercell, mesh and strain; the overall force ratio to DFT |
| Bulk modulus, quasi-harmonic over volume (GPa) | 285.9 | ±5.9 | the fit's range; the overall force ratio to DFT |
| Cp (J/(g K)) | 0.151 | ±0.001 | supercell, mesh and strain; the expansion's bar |
| Debye temperature of the hot limit, from the mean square frequency (K) | 311 | not calculated | nothing |

The linear expansion of S1 at 300 K, to first order and in 10⁻⁶/K, is:

| Run | Along a | Along b | Along c | Least principal value | Middle | Greatest |
| --- | --- | --- | --- | --- | --- | --- |
| Main | 5.6 | 5.6 | 8.6 | 5.6 | 5.6 | 8.6 |
| Repeated with other settings | 5.6 | 5.6 | 8.6 | 5.6 | 5.6 | 8.6 |

No bar covers anharmonicity beyond the quasi-harmonic level or the functional's error. The test against DFT enters only as overall ratios of the forces in a fixed cell, and strains nothing, so the potential's error can be far over these bars, most of all in the bulk modulus. Values above room temperature assume that the phase survives. The electrons' heat capacity is left out.
